# Field gradients at the nuclei: BaSr2Br3Cl3, polymorph F1

The nominal charges in BaSr2Br3Cl3 are Ba +2, Sr +2, Br -1 and Cl -1.

A nucleus with a spin above 1/2 isn't spherical, so its energy depends on its direction in the gradient of the electric field at its site. That gradient is a traceless tensor, zero at a cubic site, and comes mostly from the atom's own p and d electrons close to the nucleus. It is therefore a sensitive mark of how a site is bonded. Its principal values are ordered so that |Vxx| ≤ |Vyy| ≤ |Vzz|, and it is described by Vzz and the asymmetry η = |Vxx − Vyy|/|Vzz|. The sign of Vzz means little where η is near 1.

VASP finds the tensor from the all-electron density that the PAW method rebuilds inside each atom. The structures are held as they were relaxed in r²SCAN+rVV10, and the dispersion term, which hardly touches the density, is left out here. Each run is made in r²SCAN and again in LAK, a meta-GGA of another design, and the difference is the error bar. Each functional has its own zero of total energy, so the two energies can't be compared. The bar shows how far a value hangs on the functional, and leaves out the error of the structure, vibrations and spin–orbit coupling. Like atoms' values are averaged. A gradient under 0.005×10²¹ V/m² is within the numerical noise, and gets no η or coupling.

The coupling C_Q = eQVzz/h sets the levels of H = h C_Q [3Iz² − I(I + 1) + η(Ix² − Iy²)]/(4I(2I − 1)), whose transitions in no magnetic field are the lines of quadrupole resonance. Nuclear constants, which are inputs: ³⁵Cl, spin 3/2, Q = -81.7 mb; ⁷⁹Br, spin 3/2, Q = 308.7 mb; ⁸⁷Sr, spin 9/2, Q = 305 mb; ¹³⁷Ba, spin 3/2, Q = 236 mb.

Ordering of polymorph F1: F1-22, P1, 36 atoms, standing for orderings with 92% of the polymorph's weight at 300 K.

For reference, SrBrCl and BaBrCl are relaxed in the same way and put through the same calculation. They made up the lowest mixture of competing phases at 0 K in the learned potential of the structure search. DFT may favour another mixture, so a sample that split could hold other phases, with other spectra.

## BaSr2Br3Cl3, polymorph F1, ordering F1-22

Within 0.02 Å its space group is P1, and its cell of 36 atoms has these vectors in Å, which fix x, y and z: a₁ = (9.1978, 0.0018, -0.0125); a₂ = (-2.2979, 10.0700, 0.0122); a₃ = (-2.1603, -4.8265, 11.0283). Each atom's number in VASP's tables for this cell (a supercell has its own), its site and its fractional coordinates are:

```
  1 Cl1   0.67920 0.57177 0.33210
  2 Cl2   0.19533 0.05870 0.05604
  3 Cl3   0.13822 0.94152 0.27808
  4 Cl4   0.65274 0.43993 0.00909
  5 Cl5   0.33966 0.57460 0.98329
  6 Cl6   0.87292 0.06464 0.72120
  7 Cl7   0.80020 0.92823 0.94594
  8 Cl8   0.32578 0.42719 0.68431
  9 Cl9   0.00534 0.56425 0.65416
 10 Cl10  0.53904 0.06893 0.39117
 11 Cl11  0.46728 0.93646 0.60089
 12 Cl12  0.98533 0.41997 0.34281
 13 Br1   0.62145 0.16846 0.15254
 14 Br2   0.33120 0.67713 0.29559
 15 Br3   0.00495 0.32625 0.03108
 16 Br4   0.71011 0.83341 0.18707
 17 Br5   0.27970 0.16554 0.81198
 18 Br6   0.98940 0.66765 0.95927
 19 Br7   0.67770 0.33356 0.70044
 20 Br8   0.37488 0.83002 0.85152
 21 Br9   0.95734 0.16857 0.48319
 22 Br10  0.66491 0.67291 0.63754
 23 Br11  0.34568 0.32594 0.37289
 24 Br12  0.04767 0.83486 0.52069
 25 Sr1   0.70288 0.88232 0.46525
 26 Sr2   0.30447 0.12491 0.53466
 27 Sr3   0.36636 0.88036 0.13308
 28 Sr4   0.05366 0.37661 0.78535
 29 Sr5   0.96561 0.11703 0.20178
 30 Sr6   0.02783 0.87399 0.79845
 31 Sr7   0.61187 0.62394 0.87829
 32 Sr8   0.72167 0.37593 0.45543
 33 Ba1   0.63427 0.12347 0.86759
 34 Ba2   0.94867 0.62615 0.21442
 35 Ba3   0.38385 0.37637 0.12010
 36 Ba4   0.28258 0.62315 0.54718
```

| Site | Atoms in the cell | Neighbours (within 1.2 times either atom's nearest, as they are or scaled by covalent radii, with no atom but hydrogen between; a cation among anions lists only those) |
| --- | --- | --- |
| Cl1 | 1 | 2 Sr at 2.96–2.99 Å; 2 Ba at 3.10–3.12 Å; 1 Cl at 3.52 Å; 6 Br at 3.55–3.84 Å |
| Cl2 | 1 | 3 Sr at 2.95–3.03 Å; 1 Ba at 3.10 Å; 2 Cl at 3.41–3.42 Å; 6 Br at 3.65–3.72 Å |
| Cl3 | 1 | 3 Sr at 2.93–3.01 Å; 1 Ba at 3.08 Å; 2 Cl at 3.41–3.47 Å; 6 Br at 3.62–3.72 Å |
| Cl4 | 1 | 1 Sr at 2.92 Å; 3 Ba at 3.05–3.08 Å; 1 Cl at 3.48 Å; 6 Br at 3.62–3.77 Å |
| Cl5 | 1 | 3 Sr at 2.98–3.03 Å; 1 Ba at 3.11 Å; 2 Cl at 3.41–3.48 Å; 6 Br at 3.52–3.87 Å |
| Cl6 | 1 | 3 Sr at 2.95–3.03 Å; 1 Ba at 3.10 Å; 6 Br at 3.51–3.75 Å; 1 Cl at 3.51 Å |
| Cl7 | 1 | 3 Sr at 2.95–3.02 Å; 1 Ba at 3.08 Å; 1 Cl at 3.42 Å; 6 Br at 3.55–3.80 Å |
| Cl8 | 1 | 3 Sr at 2.96–3.00 Å; 1 Ba at 3.09 Å; 1 Cl at 3.41 Å; 6 Br at 3.54–3.83 Å |
| Cl9 | 1 | 3 Sr at 2.95–3.01 Å; 1 Ba at 3.10 Å; 1 Cl at 3.53 Å; 6 Br at 3.55–3.78 Å |
| Cl10 | 1 | 4 Sr at 2.97–3.05 Å; 2 Cl at 3.39–3.47 Å; 6 Br at 3.55–3.73 Å |
| Cl11 | 1 | 2 Sr at 2.94–2.99 Å; 2 Ba at 3.05–3.08 Å; 2 Cl at 3.39–3.51 Å; 6 Br at 3.56–3.80 Å |
| Cl12 | 1 | 2 Sr at 2.95–3.02 Å; 2 Ba at 3.09 Å; 2 Cl at 3.52–3.53 Å; 6 Br at 3.54–3.93 Å |
| Br1 | 1 | 3 Sr at 3.26–3.41 Å; 2 Ba at 3.38–3.45 Å; 6 Cl at 3.54–3.84 Å; 2 Br at 3.87–3.94 Å |
| Br2 | 1 | 3 Ba at 3.31–3.40 Å; 2 Sr at 3.36–3.42 Å; 6 Cl at 3.56–3.93 Å |
| Br3 | 1 | 2 Sr at 3.31–3.49 Å; 3 Ba at 3.33–3.39 Å; 6 Cl at 3.60–3.82 Å; 1 Br at 3.94 Å |
| Br4 | 1 | 4 Sr at 3.25–3.47 Å; 1 Ba at 3.44 Å; 6 Cl at 3.58–3.75 Å; 2 Br at 3.87–3.90 Å |
| Br5 | 1 | 3 Sr at 3.30–3.38 Å; 2 Ba at 3.37–3.46 Å; 6 Cl at 3.51–3.87 Å; 2 Br at 3.82–3.92 Å |
| Br6 | 1 | 4 Sr at 3.28–3.48 Å; 1 Ba at 3.37 Å; 6 Cl at 3.55–3.73 Å; 2 Br at 3.87–3.94 Å |
| Br7 | 1 | 4 Sr at 3.25–3.43 Å; 1 Ba at 3.47 Å; 6 Cl at 3.57–3.77 Å; 2 Br at 3.86–3.87 Å |
| Br8 | 1 | 3 Sr at 3.31–3.42 Å; 2 Ba at 3.34–3.43 Å; 6 Cl at 3.52–3.83 Å; 2 Br at 3.92–3.94 Å |
| Br9 | 1 | 5 Sr at 3.25–3.42 Å; 6 Cl at 3.56–3.78 Å; 2 Br at 3.87–3.90 Å |
| Br10 | 1 | 4 Sr at 3.25–3.51 Å; 1 Ba at 3.36 Å; 6 Cl at 3.55–3.82 Å; 1 Br at 3.86 Å |
| Br11 | 1 | 3 Sr at 3.29–3.49 Å; 2 Ba at 3.32–3.37 Å; 6 Cl at 3.55–3.75 Å |
| Br12 | 1 | 3 Sr at 3.30–3.32 Å; 2 Ba at 3.44–3.45 Å; 6 Cl at 3.61–3.93 Å; 2 Br at 3.82–3.87 Å |
| Sr1 | 1 | 4 Cl at 2.95–2.99 Å; 5 Br at 3.25–3.51 Å |
| Sr2 | 1 | 4 Cl at 2.94–3.05 Å; 5 Br at 3.30–3.43 Å |
| Sr3 | 1 | 4 Cl at 2.95–3.01 Å; 5 Br at 3.26–3.48 Å |
| Sr4 | 1 | 4 Cl at 2.97–3.03 Å; 5 Br at 3.28–3.40 Å |
| Sr5 | 1 | 4 Cl at 2.93–3.03 Å; 5 Br at 3.25–3.49 Å |
| Sr6 | 1 | 4 Cl at 2.96–3.02 Å; 5 Br at 3.30–3.37 Å |
| Sr7 | 1 | 4 Cl at 2.92–3.03 Å; 5 Br at 3.25–3.47 Å |
| Sr8 | 1 | 4 Cl at 2.95–3.02 Å; 5 Br at 3.25–3.42 Å |
| Ba1 | 1 | 4 Cl at 3.05–3.10 Å; 5 Br at 3.34–3.47 Å |
| Ba2 | 1 | 4 Cl at 3.05–3.12 Å; 5 Br at 3.35–3.44 Å |
| Ba3 | 1 | 4 Cl at 3.08–3.11 Å; 5 Br at 3.31–3.46 Å |
| Ba4 | 1 | 4 Cl at 3.08–3.10 Å; 5 Br at 3.32–3.45 Å |

The main run is in r²SCAN, on a 3×3×2 mesh of k-points. Its settings, its last cycles and its gradients are:

```
ENCUT = 600
LASPH = True
EDIFF = 7.2e-06
ISMEAR = 0
SIGMA = 0.03
METAGGA = R2SCAN
LEFG = True

       N       E                     dE             d eps       ncg     rms          rms(c)
DAV:   6    -0.598023364620E+03   -0.72874E-05   -0.28123E-04  4995   0.430E-02    0.989E-02
DAV:   7    -0.598023343609E+03    0.21011E-04   -0.20903E-04  5265   0.371E-02    0.132E-02
DAV:   8    -0.598023342653E+03    0.95614E-06   -0.18136E-05  3585   0.155E-02
   1 F= -.59802334E+03 E0= -.59802334E+03  d E =-.876442E-30

Electric field gradients (V/A^2)
---------------------------------------------------------------------
 ion       V_xx      V_yy      V_zz      V_xy      V_xz      V_yz
---------------------------------------------------------------------
   1     -14.974    23.203    -8.229     1.898    -0.185     4.585
   2      -4.364     0.714     3.651   -12.584    -4.638    10.912
   3      -2.987    -1.114     4.100   -11.711    -3.226    10.862
   4     -12.445    17.864    -5.419     5.976     3.215    -2.372
   5      -4.633    13.318    -8.684    12.752     2.364    14.397
   6     -16.372    16.054     0.318    -8.160     1.747     9.840
   7     -10.299     6.722     3.577     0.563    -6.623    13.470
   8      -1.875    12.002   -10.127    10.552     2.525    12.896
   9     -13.384    19.757    -6.373     3.411     8.175     7.173
  10      -6.686     7.681    -0.995    -7.174    -1.280    14.846
  11       0.943     6.556    -7.498   -13.250    -7.554     7.841
  12      -4.310    14.771   -10.461     7.964    -6.886    10.013
  13      16.959   -28.734    11.775   -20.594    -0.557    -8.540
  14      11.368    -3.241    -8.126    26.660    19.238   -35.579
  15       5.149   -13.778     8.628    23.786    11.366   -41.143
  16      15.825   -39.327    23.502   -13.648     2.862   -17.648
  17       6.473   -28.114    21.642   -23.150   -12.703   -15.221
  18      15.055   -17.301     2.246    15.201    16.889   -23.998
  19      21.636   -27.715     6.079    13.542    15.037   -29.893
  20      25.468   -51.799    26.331   -30.636    -2.669   -14.749
  21      18.220   -42.507    24.287   -20.299    -2.875    -6.500
  22       9.099   -13.791     4.692    24.293    10.761   -28.310
  23      20.080   -20.026    -0.054    19.877    24.884   -35.449
  24      13.677   -32.711    19.034   -19.910    -3.383   -23.177
  25       4.972     2.708    -7.680    18.499     3.010   -13.861
  26       9.860    -2.502    -7.358    22.559     5.132   -12.269
  27       8.632    -2.188    -6.444    21.688     3.526   -11.709
  28       4.061   -15.334    11.274   -11.999    -8.584     1.348
  29       8.295     0.033    -8.328    24.526     5.256   -17.213
  30       8.708    -0.738    -7.970    14.558     0.908    -9.136
  31       8.638   -21.400    12.762   -20.211   -10.248     6.177
  32       9.357   -16.649     7.291   -18.681   -11.158     4.121
  33       8.077     2.185   -10.262    23.652     2.423   -19.434
  34      10.756   -21.944    11.189   -26.128   -15.803     1.847
  35       9.087   -24.413    15.326   -23.639   -14.638     2.214
  36       8.814   -29.868    21.054   -24.384   -12.015    -1.583
```

For an error bar it is repeated in LAK, on a 3×3×2 mesh of k-points. Its settings, its last cycles and its gradients are:

```
ENCUT = 600
LASPH = True
EDIFF = 7.2e-06
ISMEAR = 0
SIGMA = 0.03
METAGGA = LAK
LEFG = True

       N       E                     dE             d eps       ncg     rms          rms(c)
DAV:  23     0.383887799045E+03    0.18757E-04   -0.16811E-05  3090   0.139E-02    0.677E-02
DAV:  24     0.383887814657E+03    0.15612E-04   -0.78171E-05  5175   0.236E-02    0.526E-02
DAV:  25     0.383887813754E+03   -0.90342E-06   -0.83596E-06  2385   0.110E-02
   1 F= 0.38388781E+03 E0= 0.38388781E+03  d E =-.168547E-11

Electric field gradients (V/A^2)
---------------------------------------------------------------------
 ion       V_xx      V_yy      V_zz      V_xy      V_xz      V_yz
---------------------------------------------------------------------
   1     -14.779    22.247    -7.468     0.829    -0.386     4.253
   2      -3.719    -0.246     3.965   -12.351    -4.468     9.957
   3      -2.358    -2.168     4.527   -11.326    -2.976     9.845
   4     -12.151    16.700    -4.549     5.108     3.108    -3.005
   5      -3.821    11.991    -8.169    12.293     2.266    14.246
   6     -16.378    16.168     0.211    -7.624     2.552     8.901
   7      -9.717     6.101     3.616     1.488    -6.324    12.533
   8      -1.154    10.630    -9.475     9.901     2.499    12.641
   9     -13.427    18.977    -5.551     2.345     8.358     6.886
  10      -6.098     6.935    -0.836    -6.520    -0.828    13.965
  11       1.852     5.861    -7.713   -13.082    -7.324     6.746
  12      -3.486    13.272    -9.786     7.255    -7.403     9.546
  13      16.605   -27.212    10.607   -19.095    -0.045    -7.138
  14      10.444    -1.943    -8.502    26.812    19.616   -34.971
  15       2.044   -11.586     9.542    23.239     9.704   -42.439
  16      14.423   -38.658    24.235   -11.839     3.158   -17.077
  17       4.907   -25.489    20.582   -22.062   -13.199   -15.136
  18      15.490   -16.658     1.168    14.707    17.515   -21.803
  19      22.071   -28.163     6.092    12.675    15.231   -27.883
  20      26.290   -51.263    24.973   -31.253    -2.234   -14.990
  21      17.849   -41.656    23.807   -19.961    -2.793    -5.976
  22       6.672   -11.768     5.096    23.686     9.476   -27.660
  23      20.938   -20.058    -0.880    20.102    26.320   -34.263
  24      13.225   -30.879    17.653   -17.878    -3.003   -23.407
  25       4.695     2.174    -6.869    16.823     2.735   -12.852
  26       9.273    -2.599    -6.674    20.662     4.692   -11.456
  27       7.967    -2.315    -5.652    19.770     3.305   -10.889
  28       3.804   -14.100    10.296   -10.915    -7.753     1.074
  29       7.753    -0.399    -7.353    22.481     4.737   -15.944
  30       8.173    -0.864    -7.309    13.263     0.879    -8.591
  31       8.207   -19.867    11.660   -18.334    -9.405     5.507
  32       8.752   -15.490     6.738   -17.002   -10.155     3.559
  33       8.375     2.658   -11.033    25.076     2.264   -20.855
  34      11.355   -23.279    11.924   -27.951   -17.104     1.999
  35       9.356   -25.924    16.568   -25.231   -15.704     2.396
  36       9.370   -31.780    22.410   -25.994   -12.874    -1.640
```

At Br8, atom 20 of the table, the tensor's principal values are 28.08, 36.80 and -64.88 V/Å². As 1 V/Å² is 10²⁰ V/m², Vzz = -6.488×10²¹ V/m², and η = |2.808 − (3.680)|/6.488 = 0.13. Its coupling is C_Q = eQVzz/h = 0.02418 × (308.7) × (-6.488) = -48.426 MHz.

| Site | Atoms | Vzz (10²¹ V/m²) | η |
| --- | --- | --- | --- |
| Cl1 | 1 | +2.395 ± 0.109 | 0.26 ± 0.04 |
| Cl2 | 1 | +1.941 ± 0.113 | 0.59 ± 0.06 |
| Cl3 | 1 | +1.774 ± 0.128 | 0.74 ± 0.09 |
| Cl4 | 1 | +1.912 ± 0.128 | 0.56 ± 0.04 |
| Cl5 | 1 | +2.563 ± 0.116 | 0.35 ± 0.04 |
| Cl6 | 1 | +2.195 ± 0.084 | 0.75 ± 0.07 |
| Cl7 | 1 | +1.927 ± 0.144 | 0.56 ± 0.09 |
| Cl8 | 1 | +2.258 ± 0.136 | 0.46 ± 0.04 |
| Cl9 | 1 | +2.243 ± 0.107 | 0.68 ± 0.08 |
| Cl10 | 1 | +2.039 ± 0.153 | 0.37 ± 0.04 |
| Cl11 | 1 | +2.137 ± 0.082 | 0.12 ± 0.02 |
| Cl12 | 1 | -1.965 ± 0.054 | 0.99 ± 0.13 |
| Br1 | 1 | -3.799 ± 0.265 | 0.34 ± 0.03 |
| Br2 | 1 | -5.673 ± 0.039 | 0.21 ± 0.01 |
| Br3 | 1 | -5.613 ± 0.098 | 0.46 ± 0.13 |
| Br4 | 1 | -4.647 ± 0.153 | 0.34 ± 0.04 |
| Br5 | 1 | -4.531 ± 0.220 | 0.28 ± 0.03 |
| Br6 | 1 | -4.202 ± 0.193 | 0.27 ± 0.09 |
| Br7 | 1 | -5.035 ± 0.171 | 0.25 ± 0.06 |
| Br8 | 1 | -6.488 ± 0.012 | 0.13 ± 0.04 |
| Br9 | 1 | -4.934 ± 0.102 | 0.04 ± <0.01 |
| Br10 | 1 | -4.655 ± 0.222 | 0.23 ± 0.07 |
| Br11 | 1 | -5.902 ± 0.007 | 0.26 ± 0.05 |
| Br12 | 1 | -4.796 ± 0.229 | 0.23 ± 0.02 |
| Sr1 | 1 | +2.427 ± 0.197 | 1.00 ± 0.02 |
| Sr2 | 1 | -2.787 ± 0.211 | 0.97 ± 0.01 |
| Sr3 | 1 | +2.623 ± 0.232 | 0.98 ± 0.02 |
| Sr4 | 1 | -2.127 ± 0.181 | 0.78 ± 0.02 |
| Sr5 | 1 | -3.245 ± 0.256 | 0.88 ± 0.01 |
| Sr6 | 1 | +2.011 ± 0.168 | 0.79 ± 0.02 |
| Sr7 | 1 | -3.158 ± 0.265 | 0.78 ± <0.01 |
| Sr8 | 1 | -2.648 ± 0.215 | 0.99 ± 0.02 |
| Ba1 | 1 | +3.223 ± 0.223 | 0.98 ± 0.02 |
| Ba2 | 1 | -3.723 ± 0.252 | 0.86 ± 0.01 |
| Ba3 | 1 | -3.710 ± 0.248 | 0.77 ± <0.01 |
| Ba4 | 1 | -4.237 ± 0.275 | 0.48 ± <0.01 |

| Site | Nucleus | C_Q (MHz) | Lines with no applied or hyperfine field (MHz) |
| --- | --- | --- | --- |
| Cl1 | ³⁵Cl | -4.73 ± 0.21 | 2.39 |
| Cl2 | ³⁵Cl | -3.83 ± 0.22 | 2.03 |
| Cl3 | ³⁵Cl | -3.51 ± 0.25 | 1.91 |
| Cl4 | ³⁵Cl | -3.78 ± 0.25 | 1.99 |
| Cl5 | ³⁵Cl | -5.06 ± 0.23 | 2.58 |
| Cl6 | ³⁵Cl | -4.34 ± 0.17 | 2.36 |
| Cl7 | ³⁵Cl | -3.81 ± 0.28 | 2.00 |
| Cl8 | ³⁵Cl | -4.46 ± 0.27 | 2.31 |
| Cl9 | ³⁵Cl | -4.43 ± 0.21 | 2.38 |
| Cl10 | ³⁵Cl | -4.03 ± 0.30 | 2.06 |
| Cl11 | ³⁵Cl | -4.22 ± 0.16 | 2.12 |
| Cl12 | ³⁵Cl | +3.88 ± 0.11 | 2.24 |
| Br1 | ⁷⁹Br | -28.36 ± 1.97 | 14.44 |
| Br2 | ⁷⁹Br | -42.3 ± 0.3 | 21.3 |
| Br3 | ⁷⁹Br | -41.9 ± 0.7 | 21.7 |
| Br4 | ⁷⁹Br | -34.7 ± 1.1 | 17.7 |
| Br5 | ⁷⁹Br | -33.8 ± 1.6 | 17.1 |
| Br6 | ⁷⁹Br | -31.4 ± 1.4 | 15.9 |
| Br7 | ⁷⁹Br | -37.6 ± 1.3 | 19.0 |
| Br8 | ⁷⁹Br | -48.4 ± 0.1 | 24.3 |
| Br9 | ⁷⁹Br | -36.8 ± 0.8 | 18.4 |
| Br10 | ⁷⁹Br | -34.7 ± 1.7 | 17.5 |
| Br11 | ⁷⁹Br | -44.1 ± 0.1 | 22.3 |
| Br12 | ⁷⁹Br | -35.8 ± 1.7 | 18.1 |
| Sr1 | ⁸⁷Sr | +17.90 ± 1.45 | 2.73, 1.86, 1.86, 2.73 |
| Sr2 | ⁸⁷Sr | -20.55 ± 1.56 | 3.06, 2.08, 2.15, 3.15 |
| Sr3 | ⁸⁷Sr | +19.35 ± 1.71 | 2.90, 1.97, 2.02, 2.96 |
| Sr4 | ⁸⁷Sr | -15.68 ± 1.33 | 2.01, 1.39, 1.73, 2.48 |
| Sr5 | ⁸⁷Sr | -23.93 ± 1.89 | 3.34, 2.28, 2.56, 3.72 |
| Sr6 | ⁸⁷Sr | +14.83 ± 1.24 | 1.91, 1.32, 1.63, 2.34 |
| Sr7 | ⁸⁷Sr | -23.29 ± 1.95 | 2.97, 2.06, 2.57, 3.68 |
| Sr8 | ⁸⁷Sr | -19.53 ± 1.59 | 2.96, 2.02, 2.03, 2.98 |
| Ba1 | ¹³⁷Ba | +18.39 ± 1.27 | 10.58 |
| Ba2 | ¹³⁷Ba | -21.24 ± 1.44 | 11.87 |
| Ba3 | ¹³⁷Ba | -21.17 ± 1.41 | 11.58 |
| Ba4 | ¹³⁷Ba | -24.18 ± 1.57 | 12.54 |

## SrBrCl, a competing phase

Within 0.02 Å its space group is Pnma, and its cell of 12 atoms has these vectors in Å, which fix x, y and z: a₁ = (0.0000, -4.5579, 0.0000); a₂ = (-7.8391, 0.0000, 0.0000); a₃ = (0.0000, 0.0000, -9.0970). Each atom's number in VASP's tables for this cell (a supercell has its own), its site and its fractional coordinates are:

```
  1 Cl1   0.75000 0.85587 0.56684
  2 Cl1   0.25000 0.14413 0.43316
  3 Cl1   0.25000 0.64413 0.06684
  4 Cl1   0.75000 0.35587 0.93316
  5 Br1   0.75000 0.97267 0.16889
  6 Br1   0.25000 0.02733 0.83111
  7 Br1   0.25000 0.52733 0.66889
  8 Br1   0.75000 0.47267 0.33111
  9 Sr1   0.75000 0.73301 0.87619
 10 Sr1   0.25000 0.26699 0.12381
 11 Sr1   0.25000 0.76699 0.37619
 12 Sr1   0.75000 0.23301 0.62381
```

| Site | Atoms in the cell | Neighbours (within 1.2 times either atom's nearest, as they are or scaled by covalent radii, with no atom but hydrogen between; a cation among anions lists only those) |
| --- | --- | --- |
| Cl1 | 4 | 4 Sr at 2.95–3.00 Å; 2 Cl at 3.43 Å; 6 Br at 3.56–3.73 Å |
| Br1 | 4 | 5 Sr at 3.26–3.37 Å; 6 Cl at 3.56–3.73 Å; 2 Br at 3.85 Å |
| Sr1 | 4 | 4 Cl at 2.95–3.00 Å; 5 Br at 3.26–3.37 Å |

The main run is in r²SCAN, on a 5×3×3 mesh of k-points. Its settings, its last cycles and its gradients are:

```
ENCUT = 600
LASPH = True
EDIFF = 2.4e-06
ISMEAR = 0
SIGMA = 0.03
METAGGA = R2SCAN
LEFG = True

       N       E                     dE             d eps       ncg     rms          rms(c)
DAV:   6    -0.188330868820E+03    0.49803E-06   -0.31370E-05  1728   0.295E-02    0.696E-02
DAV:   7    -0.188330872555E+03   -0.37348E-05   -0.13195E-05  1516   0.157E-02    0.387E-03
DAV:   8    -0.188330871849E+03    0.70602E-06   -0.12220E-06  1152   0.574E-03
   1 F= -.18833087E+03 E0= -.18833087E+03  d E =-.504204E-22

Electric field gradients (V/A^2)
---------------------------------------------------------------------
 ion       V_xx      V_yy      V_zz      V_xy      V_xz      V_yz
---------------------------------------------------------------------
   1      -8.445    -9.093    17.538    -0.000    10.380     0.000
   2      -8.445    -9.093    17.538     0.000    10.380     0.000
   3      -8.445    -9.093    17.538    -0.000   -10.380    -0.000
   4      -8.445    -9.093    17.538    -0.000   -10.380    -0.000
   5      13.262    27.865   -41.127    -0.000   -28.324    -0.000
   6      13.262    27.865   -41.127    -0.000   -28.324    -0.000
   7      13.262    27.865   -41.127    -0.000    28.324    -0.000
   8      13.262    27.865   -41.127     0.000    28.324     0.000
   9       9.139     1.286   -10.425    -0.000    22.697     0.000
  10       9.139     1.286   -10.425     0.000    22.697    -0.000
  11       9.139     1.286   -10.425     0.000   -22.697     0.000
  12       9.139     1.286   -10.425    -0.000   -22.697    -0.000
```

For an error bar it is repeated in LAK, on a 5×3×3 mesh of k-points. Its settings, its last cycles and its gradients are:

```
ENCUT = 600
LASPH = True
EDIFF = 2.4e-06
ISMEAR = 0
SIGMA = 0.03
METAGGA = LAK
LEFG = True

       N       E                     dE             d eps       ncg     rms          rms(c)
DAV:  14     0.100963113924E+03   -0.13304E-04   -0.45783E-05  1776   0.380E-02    0.128E-02
DAV:  15     0.100963109542E+03   -0.43825E-05   -0.24792E-06  1136   0.120E-02    0.234E-02
DAV:  16     0.100963111397E+03    0.18554E-05   -0.18539E-06  1064   0.102E-02
   1 F= 0.10096311E+03 E0= 0.10096311E+03  d E =-.479938E-35

Electric field gradients (V/A^2)
---------------------------------------------------------------------
 ion       V_xx      V_yy      V_zz      V_xy      V_xz      V_yz
---------------------------------------------------------------------
   1      -8.120    -8.188    16.308    -0.000     9.592     0.000
   2      -8.120    -8.188    16.308     0.000     9.592     0.000
   3      -8.120    -8.188    16.308    -0.000    -9.592    -0.000
   4      -8.120    -8.188    16.308    -0.000    -9.592     0.000
   5      12.744    27.358   -40.102    -0.000   -27.704     0.000
   6      12.744    27.358   -40.102     0.000   -27.704     0.000
   7      12.744    27.358   -40.102     0.000    27.704    -0.000
   8      12.744    27.358   -40.102    -0.000    27.704     0.000
   9       8.476     1.455    -9.930     0.000    20.760     0.000
  10       8.476     1.455    -9.930    -0.000    20.760     0.000
  11       8.476     1.455    -9.930    -0.000   -20.760     0.000
  12       8.476     1.455    -9.930     0.000   -20.760     0.000
```

At Br1, atom 5 of the table, the tensor's principal values are 25.33, 27.87 and -53.20 V/Å². As 1 V/Å² is 10²⁰ V/m², Vzz = -5.320×10²¹ V/m², and η = |2.533 − (2.787)|/5.320 = 0.05. Its coupling is C_Q = eQVzz/h = 0.02418 × (308.7) × (-5.320) = -39.709 MHz.

| Site | Atoms | Vzz (10²¹ V/m²) | η |
| --- | --- | --- | --- |
| Cl1 | 4 | +2.118 ± 0.155 | 0.14 ± 0.02 |
| Br1 | 4 | -5.320 ± 0.123 | 0.05 ± 0.01 |
| Sr1 | 4 | -2.536 ± 0.192 | 0.90 ± 0.02 |

| Site | Nucleus | C_Q (MHz) | Lines with no applied or hyperfine field (MHz) |
| --- | --- | --- | --- |
| Cl1 | ³⁵Cl | -4.18 ± 0.31 | 2.10 |
| Br1 | ⁷⁹Br | -39.7 ± 0.9 | 19.9 |
| Sr1 | ⁸⁷Sr | -18.70 ± 1.42 | 2.64, 1.80, 1.99, 2.90 |

## BaBrCl, a competing phase

Within 0.02 Å its space group is Pnma, and its cell of 12 atoms has these vectors in Å, which fix x, y and z: a₁ = (0.0000, -4.8006, 0.0000); a₂ = (-8.1355, 0.0000, 0.0000); a₃ = (0.0000, 0.0000, -9.4867). Each atom's number in VASP's tables for this cell (a supercell has its own), its site and its fractional coordinates are:

```
  1 Cl1   0.25000 0.85644 0.06712
  2 Cl1   0.75000 0.14356 0.93288
  3 Cl1   0.25000 0.35644 0.43288
  4 Cl1   0.75000 0.64356 0.56712
  5 Br1   0.25000 0.97039 0.67221
  6 Br1   0.75000 0.02961 0.32779
  7 Br1   0.25000 0.47039 0.82779
  8 Br1   0.75000 0.52961 0.17221
  9 Ba1   0.25000 0.73615 0.37782
 10 Ba1   0.75000 0.26385 0.62218
 11 Ba1   0.25000 0.23615 0.12218
 12 Ba1   0.75000 0.76385 0.87782
```

| Site | Atoms in the cell | Neighbours (within 1.2 times either atom's nearest, as they are or scaled by covalent radii, with no atom but hydrogen between; a cation among anions lists only those) |
| --- | --- | --- |
| Cl1 | 4 | 4 Ba at 3.09–3.13 Å; 2 Cl at 3.58 Å; 6 Br at 3.72–3.88 Å |
| Br1 | 4 | 5 Ba at 3.38–3.52 Å; 6 Cl at 3.72–3.88 Å |
| Ba1 | 4 | 4 Cl at 3.09–3.13 Å; 5 Br at 3.38–3.52 Å |

The main run is in r²SCAN, on a 5×3×3 mesh of k-points. Its settings, its last cycles and its gradients are:

```
ENCUT = 600
LASPH = True
EDIFF = 2.4e-06
ISMEAR = 0
SIGMA = 0.03
METAGGA = R2SCAN
LEFG = True

       N       E                     dE             d eps       ncg     rms          rms(c)
DAV:   7    -0.221572903229E+03   -0.18346E-04   -0.37606E-05  2360   0.332E-02    0.240E-02
DAV:   8    -0.221572891260E+03    0.11969E-04   -0.35046E-05  1880   0.216E-02    0.487E-03
DAV:   9    -0.221572890942E+03    0.31820E-06   -0.53869E-06  1248   0.100E-02
   1 F= -.22157289E+03 E0= -.22157289E+03  d E =-.148721E-21

Electric field gradients (V/A^2)
---------------------------------------------------------------------
 ion       V_xx      V_yy      V_zz      V_xy      V_xz      V_yz
---------------------------------------------------------------------
   1      -4.444    -8.766    13.210     0.000     9.248     0.000
   2      -4.444    -8.766    13.210     0.000     9.248     0.000
   3      -4.444    -8.766    13.210     0.000    -9.248    -0.000
   4      -4.444    -8.766    13.210    -0.000    -9.248    -0.000
   5       6.870    24.759   -31.629     0.000   -25.923     0.000
   6       6.870    24.759   -31.629    -0.000   -25.923     0.000
   7       6.870    24.759   -31.629    -0.000    25.923    -0.000
   8       6.870    24.759   -31.629     0.000    25.923     0.000
   9      16.509     2.615   -19.123    -0.000    36.050     0.000
  10      16.509     2.615   -19.123    -0.000    36.050     0.000
  11      16.509     2.615   -19.123     0.000   -36.050     0.000
  12      16.509     2.615   -19.123    -0.000   -36.050    -0.000
```

For an error bar it is repeated in LAK, on a 5×3×3 mesh of k-points. Its settings, its last cycles and its gradients are:

```
ENCUT = 600
LASPH = True
EDIFF = 2.4e-06
ISMEAR = 0
SIGMA = 0.03
METAGGA = LAK
LEFG = True

       N       E                     dE             d eps       ncg     rms          rms(c)
DAV:  11     0.181714758481E+03   -0.24289E-05   -0.12949E-05  1672   0.193E-02    0.238E-02
DAV:  12     0.181714761350E+03    0.28693E-05   -0.10141E-06  1112   0.826E-03    0.200E-02
DAV:  13     0.181714759265E+03   -0.20850E-05   -0.14265E-05  1664   0.184E-02
   1 F= 0.18171476E+03 E0= 0.18171476E+03  d E =-.107961E-16

Electric field gradients (V/A^2)
---------------------------------------------------------------------
 ion       V_xx      V_yy      V_zz      V_xy      V_xz      V_yz
---------------------------------------------------------------------
   1      -3.846    -8.067    11.913     0.000     8.465     0.000
   2      -3.846    -8.067    11.913     0.000     8.465     0.000
   3      -3.846    -8.067    11.913     0.000    -8.465    -0.000
   4      -3.846    -8.067    11.913     0.000    -8.465    -0.000
   5       5.974    23.635   -29.609     0.000   -24.796     0.000
   6       5.974    23.635   -29.609    -0.000   -24.796     0.000
   7       5.974    23.635   -29.609    -0.000    24.796     0.000
   8       5.974    23.635   -29.609     0.000    24.796     0.000
   9      17.587     2.840   -20.426    -0.000    38.775     0.000
  10      17.587     2.840   -20.426    -0.000    38.775     0.000
  11      17.587     2.840   -20.426     0.000   -38.775    -0.000
  12      17.587     2.840   -20.426    -0.000   -38.775    -0.000
```

At Br1, atom 5 of the table, the tensor's principal values are 19.91, 24.76 and -44.67 V/Å². As 1 V/Å² is 10²⁰ V/m², Vzz = -4.467×10²¹ V/m², and η = |1.991 − (2.476)|/4.467 = 0.11. Its coupling is C_Q = eQVzz/h = 0.02418 × (308.7) × (-4.467) = -33.342 MHz.

| Site | Atoms | Vzz (10²¹ V/m²) | η |
| --- | --- | --- | --- |
| Cl1 | 4 | +1.717 ± 0.157 | 0.02 ± 0.01 |
| Br1 | 4 | -4.467 ± 0.233 | 0.11 ± 0.01 |
| Ba1 | 4 | -4.152 ± 0.308 | 0.87 ± <0.01 |

| Site | Nucleus | C_Q (MHz) | Lines with no applied or hyperfine field (MHz) |
| --- | --- | --- | --- |
| Cl1 | ³⁵Cl | -3.39 ± 0.31 | 1.70 |
| Br1 | ⁷⁹Br | -33.3 ± 1.7 | 16.7 |
| Ba1 | ¹³⁷Ba | -23.69 ± 1.76 | 13.27 |

## Pictures

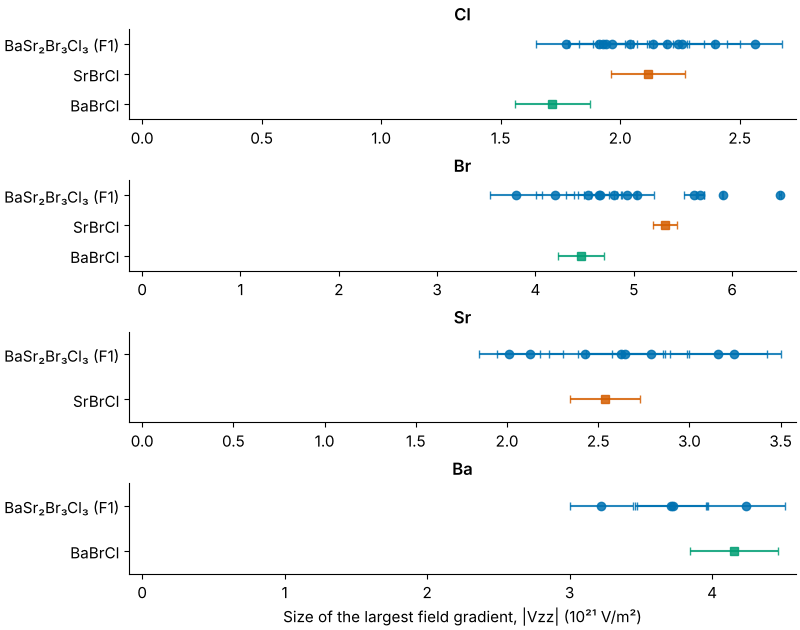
The size of the largest principal field gradient, |Vzz|, at each site of BaSr2Br3Cl3 (F1), as circles, and of its competing phases, as squares, in VASP's r²SCAN. A bar is the change to LAK. Each element has its own scale.

## Wall times

Each is the whole time from the start to the converged result. Like runs can differ several times over from one machine to another.

```
VASP, r²SCAN, field gradients, BaSr2Br3Cl3 (F1-22), 36 atoms, 600 eV, 3×3×2 k-points: 18.1 min on 60 virtual CPU cores (AMD EPYC)
VASP, LAK, field gradients, BaSr2Br3Cl3 (F1-22), 36 atoms, 600 eV, 3×3×2 k-points: 19.0 min on 60 virtual CPU cores (AMD EPYC)
VASP, r²SCAN, field gradients, SrBrCl, 12 atoms, 600 eV, 5×3×3 k-points: 1.5 min on 16 virtual CPU cores (Intel(R) Xeon(R) Processor)
VASP, LAK, field gradients, SrBrCl, 12 atoms, 600 eV, 5×3×3 k-points: 1.7 min on 16 virtual CPU cores (AMD EPYC)
VASP, r²SCAN, field gradients, BaBrCl, 12 atoms, 600 eV, 5×3×3 k-points: 1.2 min on 16 virtual CPU cores (AMD EPYC)
VASP, LAK, field gradients, BaBrCl, 12 atoms, 600 eV, 5×3×3 k-points: 1.6 min on 16 virtual CPU cores (AMD EPYC)
```

Further known sources of error: the PAW files or their frozen cores.
